# Inelastic neutron scattering: Na3Li3In3Ga3Cu4C4, polymorph F1-15

The nominal charges in Na3Li3In3Ga3Cu4C4 are Na +1, Li +1, In +1, Ga +1, Cu +1 and C -4.

The phonons here are calculated in the learned interatomic potential that was used for the structure search.

A neutron that creates a phonon loses that phonon's energy, so the scattering at each momentum transfer Q maps the spectrum. For one mode of angular frequency ω and eigenvector e, the strength is |Σ b·exp(−Q·U·Q/2)·(Q·e)/√m|²·(n + 1)·ħ/(2ω). Σ runs over the primitive cell's N atoms, b is the natural element's coherent scattering length in pymatgen's table, U the atom's mean square displacement, m its mass and n the mode's occupation. The dynamical matrix is taken at Q with the atoms' positions in its phases, so e already holds the phase factor through which the atoms interfere. S(Q, E) is the sum of the strengths in an energy bin, averaged over the directions of Q, and divided by N and by the bin's width. Modes under 0.1 THz are left out.

## Polymorph F1-15

The phonons are the learned potential's, from a supercell of 2520 atoms. In each of 40 shells of Q, 0.25 1/Å thick, 100 vectors were drawn at random. The table gives S(Q, E) in thousandths of fm² per meV and atom, averaged over ranges of Q in 1/Å. Empty rows are skipped. Below the optical modes the scattering comes from few of the vectors, and is the least sure. Warming fills the low modes, but its thermal factor also weakens every one-phonon line, so the warm spectrum can lie under the cold one at high energies.

| Energy (meV) | 20 K, Q 0 to 2 | 20 K, Q 2 to 4 | 20 K, Q 4 to 6 | 20 K, Q 6 to 8 | 20 K, Q 8 to 10 | 300 K, Q 2 to 10 |
| --- | --- | --- | --- | --- | --- | --- |
| 0.0 to 2.6 | 0.8 | 16.7 | 33.9 | 65.3 | 106.9 | 214.2 |
| 2.6 to 5.2 | 2.7 | 49.3 | 122.7 | 213.3 | 315.9 | 445.9 |
| 5.2 to 7.8 | 2.5 | 36.1 | 92.3 | 156.8 | 228.5 | 238.7 |
| 7.8 to 10.4 | 3.5 | 41.6 | 112.0 | 182.2 | 257.2 | 225.3 |
| 10.4 to 13.0 | 4.3 | 41.1 | 104.7 | 176.6 | 247.0 | 177.9 |
| 13.0 to 15.6 | 4.3 | 37.0 | 97.3 | 160.0 | 223.9 | 143.3 |
| 15.6 to 18.2 | 5.2 | 36.9 | 97.9 | 168.8 | 231.3 | 132.5 |
| 18.2 to 20.8 | 5.2 | 30.2 | 84.1 | 141.4 | 194.0 | 106.8 |
| 20.8 to 23.4 | 4.8 | 24.5 | 71.0 | 120.0 | 164.7 | 84.8 |
| 23.4 to 26.0 | 4.4 | 20.0 | 55.8 | 98.4 | 135.4 | 64.9 |
| 26.0 to 28.5 | 4.1 | 17.7 | 50.1 | 89.4 | 122.6 | 57.2 |
| 28.5 to 31.1 | 3.7 | 15.1 | 44.0 | 76.6 | 104.4 | 47.4 |
| 31.1 to 33.7 | 3.1 | 14.2 | 41.7 | 70.0 | 92.9 | 41.5 |
| 33.7 to 36.3 | 2.5 | 13.4 | 37.1 | 60.7 | 81.5 | 35.8 |
| 36.3 to 38.9 | 1.2 | 7.6 | 21.6 | 35.2 | 45.9 | 20.3 |
| 38.9 to 41.5 | 1.1 | 7.1 | 19.5 | 31.8 | 43.0 | 18.3 |
| 41.5 to 44.1 | 0.6 | 4.0 | 10.2 | 17.2 | 22.6 | 9.4 |
| 44.1 to 46.7 | 0.5 | 3.4 | 8.9 | 15.2 | 19.4 | 7.9 |
| 46.7 to 49.3 | 0.2 | 1.9 | 4.5 | 7.8 | 9.7 | 4.0 |
| 49.3 to 51.9 | 0.2 | 1.9 | 4.5 | 8.3 | 10.6 | 4.2 |
| 51.9 to 54.5 | 0.2 | 1.8 | 4.8 | 8.5 | 10.7 | 4.2 |
| 54.5 to 57.1 | 0.2 | 2.0 | 4.8 | 8.9 | 10.6 | 4.3 |
| 57.1 to 59.7 | 0.2 | 1.6 | 3.7 | 6.3 | 8.2 | 3.2 |
| 59.7 to 62.3 | 0.1 | 0.5 | 1.3 | 2.1 | 2.8 | 1.1 |
| 231.0 to 233.6 | 0.4 | 4.9 | 6.5 | 12.7 | 22.3 | 6.7 |
| 233.6 to 236.1 | 0.1 | 1.1 | 1.3 | 2.5 | 4.1 | 1.4 |

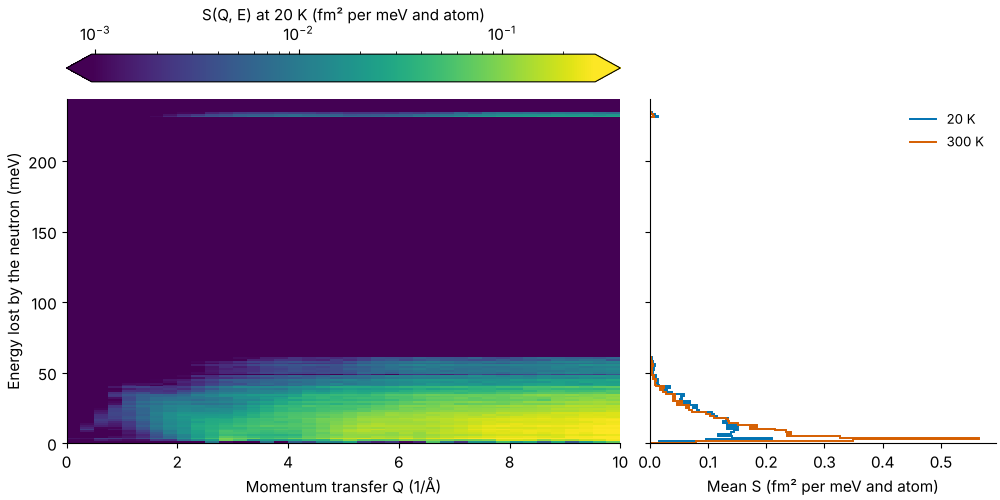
The coherent one-phonon scattering by a powder of F1-15 at 20 K (left, on a logarithmic scale), and its mean over Q from 2 to 10 1/Å at two temperatures (right). The speckle comes from sampling 100 vectors in each shell of Q.

These are the peaks of the mean spectrum at 20 K. A peak is a bin, 1.30 meV wide, that stands over three combined standard errors above the dip between it and any higher one. The search starts after the first bin that lies wholly above 0.1 THz, and at most the ten highest are listed.

| Energy (meV) | THz | S (fm² per meV and atom) | Standard error of S over ten batches of directions |
| --- | --- | --- | --- |
| 3.2 | 0.78 | 0.2099 | ±0.0016 |
| 9.7 | 2.35 | 0.1510 | ±0.0009 |
| 12.3 | 2.98 | 0.1520 | ±0.0007 |
| 17.5 | 4.24 | 0.1343 | ±0.0010 |
| 26.6 | 6.43 | 0.0815 | ±0.0006 |
| 29.2 | 7.06 | 0.0687 | ±0.0007 |
| 31.8 | 7.69 | 0.0561 | ±0.0006 |
| 34.4 | 8.31 | 0.0589 | ±0.0006 |
| 39.6 | 9.57 | 0.0346 | ±0.0005 |
| 44.8 | 10.82 | 0.0149 | ±0.0002 |

## Limits

As a test, six supercells were drawn from the harmonic phonons' own distribution of displacements, with zero-point motion. This is the rms force that the harmonic constants miss in them, as a share of the whole, at the first of 100, 300 and 600 K where it passes 40%. The test's supercell is smaller than the phonons', and has harmonic constants of its own. A large share need not shift an element's mean frequency much.

| T (K) | All atoms of F1-15 | Li | C | Na | Cu | Ga | In |
| --- | --- | --- | --- | --- | --- | --- | --- |
| 300 | 59% | 34% | 62% | 43% | 44% | 44% | 36% |

The bars cover the sampling alone. Incoherent scattering, absorption, scattering by several phonons and the modes' widths are left out, as is which Q and E an instrument can reach. In F1-15 59% of the rms force at 300 K isn't harmonic, so its values at that temperature and above are rough. No separate long-range electric term is added to the phonons, so the splitting of longitudinal from transverse optical modes is missing at Γ and rough near it. Neutrons are strongly absorbed by natural In, and that absorption is left out.
